# Optical properties: Eu3Nb4CrO16, polymorph S1 (part 2 of 2)

Calculated with VASP (r²SCAN+rVV10+U, r²SCAN+U and HSE06).

The nominal charges in Eu3Nb4CrO16 are Eu +3, Nb +5, Cr +3 and O -2.

Every transition under 30 eV was moved up by the 0.386 eV that brings the gap to HSE06's, with its dipole kept, and ε₁ was found again. That takes the mean static permittivity from 4.94 to 4.75, with principal values from 4.60 to 5.05.

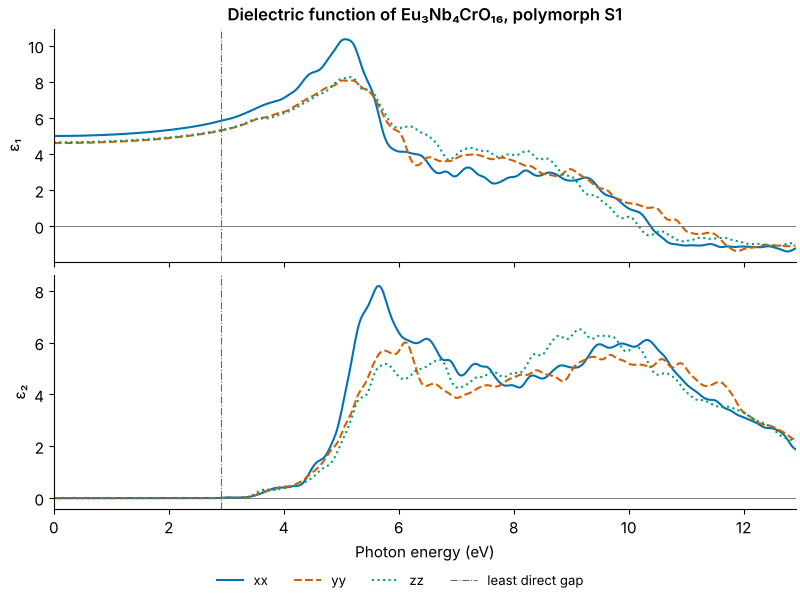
The real (top) and imaginary (bottom) diagonal parts of the dielectric tensor from independent transitions in r²SCAN+rVV10+U, moved up by 0.39 eV to HSE06's gap, smoothed by 0.05 eV.

The table gives the tensor that results, in the axes above, each value as a mean over 0.02 eV. The complex index is n + ik = √ε, the absorption coefficient is α = 4πk/λ, and the reflectance face on is |(√ε − 1)/(√ε + 1)|². In the table n, k and α are those of the mean of the tensor's diagonal, and R is the mean over its three principal polarisations.

| Energy (eV) | ε₁ xx | ε₁ yy | ε₁ zz | ε₁ xz | ε₂ xx | ε₂ yy | ε₂ zz | ε₂ xz | n | k | α (1/µm) | R (%) |
| --- | --- | --- | --- | --- | --- | --- | --- | --- | --- | --- | --- | --- |
| 0.0 | 5.00 | 4.61 | 4.65 | 0.14 | 0.00 | 0.00 | 0.00 | 0.00 | 2.180 | 0.000 | 0.00 | 13.8 |
| 0.5 | 5.02 | 4.62 | 4.66 | 0.14 | 0.00 | 0.00 | 0.00 | 0.00 | 2.184 | 0.000 | 0.00 | 13.8 |
| 1.0 | 5.07 | 4.67 | 4.71 | 0.14 | 0.00 | 0.00 | 0.00 | 0.00 | 2.195 | 0.000 | 0.00 | 14.0 |
| 1.5 | 5.17 | 4.75 | 4.79 | 0.15 | 0.00 | 0.00 | 0.00 | 0.00 | 2.215 | 0.000 | 0.00 | 14.3 |
| 2.0 | 5.33 | 4.88 | 4.92 | 0.16 | 0.00 | 0.00 | 0.00 | 0.00 | 2.245 | 0.000 | 0.00 | 14.7 |
| 2.1 | 5.37 | 4.91 | 4.95 | 0.16 | 0.00 | 0.00 | 0.00 | 0.00 | 2.253 | 0.000 | 0.00 | 14.8 |
| 2.2 | 5.41 | 4.95 | 4.98 | 0.16 | 0.00 | 0.00 | 0.00 | 0.00 | 2.261 | 0.000 | 0.00 | 14.9 |
| 2.3 | 5.45 | 4.98 | 5.02 | 0.16 | 0.00 | 0.00 | 0.00 | 0.00 | 2.270 | 0.000 | 0.00 | 15.1 |
| 2.4 | 5.50 | 5.02 | 5.06 | 0.17 | 0.00 | 0.00 | 0.00 | 0.00 | 2.279 | 0.000 | 0.00 | 15.2 |
| 2.5 | 5.56 | 5.07 | 5.10 | 0.17 | 0.00 | 0.00 | 0.00 | 0.00 | 2.290 | 0.000 | 0.00 | 15.4 |
| 2.6 | 5.62 | 5.12 | 5.15 | 0.17 | 0.00 | 0.00 | 0.00 | 0.00 | 2.301 | 0.000 | 0.00 | 15.5 |
| 2.7 | 5.68 | 5.17 | 5.20 | 0.18 | 0.00 | 0.00 | 0.00 | 0.00 | 2.313 | 0.000 | 0.00 | 15.7 |
| 2.8 | 5.75 | 5.23 | 5.26 | 0.18 | 0.00 | 0.00 | 0.00 | 0.00 | 2.326 | 0.000 | 0.00 | 15.9 |
| 2.9 | 5.84 | 5.29 | 5.32 | 0.18 | 0.00 | 0.00 | 0.00 | 0.00 | 2.341 | 0.000 | 0.00 | 16.1 |
| 3.0 | 5.91 | 5.36 | 5.38 | 0.19 | 0.03 | 0.00 | 0.01 | 0.00 | 2.356 | 0.003 | 0.09 | 16.3 |
| 3.1 | 5.98 | 5.44 | 5.46 | 0.20 | 0.02 | 0.01 | 0.00 | 0.00 | 2.372 | 0.002 | 0.07 | 16.5 |
| 3.2 | 6.09 | 5.53 | 5.55 | 0.20 | 0.02 | 0.01 | 0.01 | 0.00 | 2.393 | 0.002 | 0.07 | 16.8 |
| 3.3 | 6.22 | 5.63 | 5.66 | 0.21 | 0.03 | 0.02 | 0.01 | 0.00 | 2.416 | 0.004 | 0.15 | 17.2 |
| 3.4 | 6.36 | 5.75 | 5.81 | 0.22 | 0.05 | 0.04 | 0.05 | 0.01 | 2.444 | 0.009 | 0.32 | 17.6 |
| 3.5 | 6.51 | 5.91 | 5.95 | 0.23 | 0.10 | 0.10 | 0.17 | 0.03 | 2.474 | 0.024 | 0.87 | 18.0 |
| 3.6 | 6.65 | 6.01 | 5.97 | 0.22 | 0.17 | 0.23 | 0.30 | 0.04 | 2.493 | 0.047 | 1.73 | 18.3 |
| 3.7 | 6.78 | 6.02 | 5.96 | 0.21 | 0.27 | 0.29 | 0.34 | 0.05 | 2.502 | 0.060 | 2.25 | 18.4 |
| 3.8 | 6.88 | 6.15 | 6.02 | 0.19 | 0.36 | 0.29 | 0.31 | 0.04 | 2.520 | 0.064 | 2.45 | 18.7 |
| 3.9 | 6.95 | 6.27 | 6.16 | 0.18 | 0.42 | 0.39 | 0.33 | 0.03 | 2.543 | 0.075 | 2.96 | 19.0 |
| 4.0 | 7.08 | 6.32 | 6.26 | 0.17 | 0.39 | 0.46 | 0.39 | 0.01 | 2.561 | 0.081 | 3.28 | 19.2 |
| 4.1 | 7.31 | 6.46 | 6.38 | 0.16 | 0.44 | 0.43 | 0.41 | -0.04 | 2.593 | 0.082 | 3.42 | 19.7 |
| 4.2 | 7.50 | 6.66 | 6.53 | 0.21 | 0.47 | 0.54 | 0.46 | -0.12 | 2.628 | 0.093 | 3.96 | 20.2 |
| 4.3 | 7.87 | 6.85 | 6.73 | 0.31 | 0.48 | 0.63 | 0.52 | -0.08 | 2.676 | 0.102 | 4.43 | 20.8 |
| 4.4 | 8.32 | 7.05 | 6.90 | 0.27 | 0.77 | 0.81 | 0.67 | -0.02 | 2.729 | 0.138 | 6.14 | 21.5 |
| 4.5 | 8.53 | 7.21 | 7.09 | 0.24 | 1.20 | 0.98 | 0.77 | -0.14 | 2.764 | 0.178 | 8.12 | 22.1 |
| 4.6 | 8.59 | 7.39 | 7.30 | 0.33 | 1.45 | 1.18 | 1.01 | -0.21 | 2.794 | 0.217 | 10.10 | 22.6 |
| 4.7 | 8.91 | 7.63 | 7.37 | 0.46 | 1.52 | 1.43 | 1.19 | -0.30 | 2.834 | 0.243 | 11.57 | 23.1 |
| 4.8 | 9.41 | 7.73 | 7.62 | 0.67 | 1.93 | 1.81 | 1.27 | -0.26 | 2.888 | 0.289 | 14.06 | 23.9 |
| 4.9 | 9.80 | 7.81 | 7.98 | 0.83 | 2.41 | 2.02 | 1.60 | -0.19 | 2.940 | 0.341 | 16.95 | 24.7 |
| 5.0 | 10.36 | 8.12 | 8.19 | 1.05 | 3.28 | 2.43 | 2.14 | -0.05 | 3.013 | 0.434 | 22.01 | 25.9 |
| 5.1 | 10.35 | 8.02 | 8.20 | 1.18 | 4.39 | 2.98 | 2.58 | 0.22 | 3.026 | 0.548 | 28.33 | 26.5 |
| 5.2 | 10.25 | 8.13 | 8.32 | 1.22 | 5.53 | 3.38 | 3.24 | 0.55 | 3.056 | 0.662 | 34.91 | 27.4 |
| 5.3 | 9.42 | 7.87 | 7.82 | 1.06 | 6.74 | 4.09 | 3.88 | 0.82 | 3.006 | 0.816 | 43.83 | 27.8 |
| 5.4 | 8.41 | 7.59 | 7.47 | 1.00 | 7.18 | 4.32 | 3.86 | 0.94 | 2.931 | 0.874 | 47.81 | 27.5 |
| 5.5 | 7.80 | 7.47 | 7.69 | 1.04 | 7.54 | 4.86 | 4.23 | 1.27 | 2.924 | 0.948 | 52.82 | 28.1 |
| 5.6 | 6.90 | 6.99 | 7.19 | 0.63 | 8.16 | 5.38 | 5.00 | 1.80 | 2.862 | 1.080 | 61.27 | 28.6 |
| 5.7 | 5.47 | 6.36 | 6.58 | -0.01 | 8.20 | 5.71 | 5.11 | 1.80 | 2.735 | 1.159 | 66.98 | 28.5 |
| 5.8 | 4.53 | 5.72 | 6.02 | -0.42 | 7.43 | 5.67 | 5.23 | 1.58 | 2.607 | 1.172 | 68.89 | 27.8 |
| 5.9 | 4.26 | 5.37 | 5.54 | -0.58 | 6.79 | 5.55 | 4.96 | 1.33 | 2.523 | 1.143 | 68.36 | 26.8 |
| 6.0 | 4.11 | 5.31 | 5.41 | -0.83 | 6.38 | 5.60 | 4.67 | 1.21 | 2.487 | 1.116 | 67.85 | 26.3 |
| 6.1 | 4.16 | 4.70 | 5.50 | -0.98 | 6.13 | 6.13 | 4.57 | 0.87 | 2.466 | 1.137 | 70.33 | 26.4 |
| 6.2 | 4.04 | 3.68 | 5.55 | -1.01 | 6.06 | 5.76 | 4.69 | 0.64 | 2.396 | 1.148 | 72.16 | 26.0 |
| 6.3 | 4.00 | 3.30 | 5.40 | -0.97 | 5.96 | 5.00 | 4.96 | 0.37 | 2.347 | 1.130 | 72.17 | 25.2 |
| 6.4 | 3.94 | 3.52 | 5.16 | -0.84 | 6.05 | 4.34 | 4.97 | 0.22 | 2.327 | 1.100 | 71.36 | 24.4 |
| 6.5 | 3.54 | 3.85 | 5.06 | -0.81 | 6.20 | 4.33 | 5.11 | 0.23 | 2.325 | 1.121 | 73.83 | 24.7 |
| 6.6 | 3.08 | 3.79 | 4.79 | -0.90 | 5.95 | 4.44 | 5.25 | 0.02 | 2.280 | 1.144 | 76.53 | 24.7 |
| 6.7 | 2.88 | 3.59 | 4.43 | -0.72 | 5.51 | 4.32 | 5.37 | -0.20 | 2.221 | 1.140 | 77.45 | 24.1 |
| 6.8 | 3.08 | 3.61 | 3.82 | -0.48 | 5.26 | 4.14 | 5.23 | -0.23 | 2.180 | 1.118 | 77.07 | 23.3 |
| 6.9 | 2.87 | 3.59 | 3.63 | -0.34 | 5.39 | 4.01 | 4.54 | -0.06 | 2.133 | 1.089 | 76.15 | 22.5 |
| 7.0 | 2.71 | 3.76 | 3.98 | -0.53 | 4.89 | 3.84 | 4.24 | 0.07 | 2.125 | 1.017 | 72.14 | 21.6 |
| 7.1 | 3.09 | 3.94 | 4.22 | -0.66 | 4.67 | 3.93 | 4.27 | -0.16 | 2.173 | 0.988 | 71.10 | 21.5 |
| 7.2 | 3.31 | 3.95 | 4.32 | -0.57 | 4.92 | 4.03 | 4.40 | -0.29 | 2.208 | 1.008 | 73.55 | 22.0 |
| 7.3 | 3.12 | 4.01 | 4.36 | -0.54 | 5.22 | 4.12 | 4.60 | -0.47 | 2.219 | 1.047 | 77.50 | 22.6 |
| 7.4 | 2.78 | 3.93 | 4.15 | -0.28 | 5.12 | 4.28 | 4.68 | -0.55 | 2.185 | 1.074 | 80.53 | 22.7 |
| 7.5 | 2.75 | 3.84 | 4.22 | -0.19 | 5.09 | 4.36 | 4.68 | -0.49 | 2.183 | 1.078 | 81.98 | 22.8 |
| 7.6 | 2.37 | 3.69 | 4.08 | -0.09 | 4.97 | 4.34 | 4.89 | -0.47 | 2.145 | 1.104 | 85.01 | 23.0 |
| 7.7 | 2.37 | 3.74 | 3.84 | -0.09 | 4.58 | 4.28 | 4.85 | -0.48 | 2.117 | 1.080 | 84.29 | 22.3 |
| 7.8 | 2.50 | 3.81 | 3.85 | 0.00 | 4.36 | 4.40 | 4.64 | -0.58 | 2.120 | 1.053 | 83.27 | 21.9 |
| 7.9 | 2.71 | 3.74 | 4.01 | 0.25 | 4.34 | 4.58 | 4.73 | -0.62 | 2.147 | 1.060 | 84.84 | 22.2 |
| 8.0 | 2.72 | 3.61 | 3.93 | 0.46 | 4.38 | 4.65 | 4.87 | -0.38 | 2.142 | 1.081 | 87.65 | 22.5 |
| 8.1 | 2.85 | 3.52 | 3.97 | 0.44 | 4.21 | 4.77 | 4.79 | -0.18 | 2.143 | 1.071 | 87.90 | 22.3 |
| 8.2 | 3.16 | 3.33 | 4.19 | 0.37 | 4.46 | 4.75 | 5.01 | -0.08 | 2.178 | 1.088 | 90.44 | 22.9 |
| 8.3 | 2.96 | 3.36 | 4.13 | 0.37 | 4.77 | 4.80 | 5.46 | -0.01 | 2.189 | 1.144 | 96.26 | 23.8 |
| 8.4 | 2.77 | 3.11 | 3.68 | 0.25 | 4.69 | 4.98 | 5.60 | 0.15 | 2.143 | 1.188 | 101.11 | 24.1 |
| 8.5 | 2.83 | 2.90 | 3.74 | 0.06 | 4.58 | 4.83 | 5.45 | 0.08 | 2.125 | 1.166 | 100.43 | 23.6 |
| 8.6 | 3.00 | 2.86 | 3.76 | 0.00 | 4.73 | 4.75 | 5.85 | -0.03 | 2.150 | 1.188 | 103.59 | 24.1 |
| 8.7 | 2.93 | 2.79 | 3.49 | 0.01 | 4.95 | 4.72 | 6.15 | -0.21 | 2.142 | 1.231 | 108.54 | 24.7 |
| 8.8 | 2.76 | 2.74 | 3.02 | 0.13 | 5.14 | 4.56 | 6.33 | -0.31 | 2.109 | 1.267 | 112.98 | 25.0 |
| 8.9 | 2.55 | 3.06 | 2.77 | 0.29 | 5.09 | 4.48 | 6.09 | -0.40 | 2.087 | 1.250 | 112.78 | 24.7 |
| 9.0 | 2.52 | 3.20 | 2.80 | 0.55 | 5.04 | 4.91 | 6.23 | -0.36 | 2.114 | 1.275 | 116.32 | 25.3 |
| 9.1 | 2.55 | 2.97 | 2.49 | 0.77 | 5.03 | 5.20 | 6.52 | -0.16 | 2.105 | 1.326 | 122.29 | 26.2 |
| 9.2 | 2.68 | 2.74 | 1.95 | 0.80 | 5.13 | 5.30 | 6.51 | 0.19 | 2.076 | 1.360 | 126.81 | 26.7 |
| 9.3 | 2.71 | 2.56 | 1.71 | 0.57 | 5.49 | 5.41 | 6.19 | 0.42 | 2.059 | 1.383 | 130.41 | 27.0 |
| 9.4 | 2.45 | 2.27 | 1.75 | 0.34 | 5.83 | 5.47 | 6.13 | 0.36 | 2.045 | 1.422 | 135.44 | 27.6 |
| 9.5 | 2.01 | 2.07 | 1.51 | 0.30 | 5.98 | 5.34 | 6.33 | 0.27 | 2.004 | 1.468 | 141.31 | 28.3 |
| 9.6 | 1.72 | 2.11 | 1.23 | 0.35 | 5.83 | 5.40 | 6.22 | 0.15 | 1.967 | 1.478 | 143.80 | 28.5 |
| 9.7 | 1.65 | 1.74 | 0.99 | 0.55 | 5.79 | 5.59 | 6.28 | 0.19 | 1.940 | 1.518 | 149.20 | 29.2 |
| 9.8 | 1.52 | 1.52 | 0.54 | 0.60 | 5.92 | 5.34 | 6.10 | 0.50 | 1.884 | 1.535 | 152.51 | 29.6 |
| 9.9 | 1.20 | 1.40 | 0.41 | 0.33 | 5.99 | 5.35 | 5.71 | 0.61 | 1.840 | 1.544 | 154.88 | 29.7 |
| 10.0 | 0.97 | 1.26 | 0.58 | 0.29 | 5.89 | 5.17 | 5.65 | 0.47 | 1.815 | 1.535 | 155.54 | 29.4 |
| 10.1 | 0.85 | 1.26 | 0.35 | 0.39 | 5.81 | 5.14 | 5.88 | 0.53 | 1.801 | 1.558 | 159.45 | 29.9 |
| 10.2 | 0.77 | 1.16 | -0.11 | 0.36 | 5.95 | 5.16 | 5.79 | 0.70 | 1.771 | 1.590 | 164.39 | 30.7 |
| 10.3 | 0.40 | 1.01 | -0.49 | 0.20 | 6.13 | 5.12 | 5.42 | 0.84 | 1.714 | 1.621 | 169.28 | 31.6 |
| 10.4 | -0.11 | 1.04 | -0.52 | -0.05 | 6.04 | 5.02 | 4.93 | 0.82 | 1.654 | 1.612 | 169.94 | 31.5 |
| 10.5 | -0.44 | 1.02 | -0.30 | -0.08 | 5.73 | 5.28 | 4.72 | 0.67 | 1.633 | 1.605 | 170.79 | 31.5 |
| 10.6 | -0.65 | 0.60 | -0.26 | -0.11 | 5.55 | 5.42 | 4.84 | 0.71 | 1.607 | 1.640 | 176.16 | 32.3 |
| 10.7 | -0.96 | 0.28 | -0.50 | -0.22 | 5.22 | 5.09 | 4.79 | 0.69 | 1.525 | 1.649 | 178.86 | 32.9 |
| 10.8 | -0.98 | 0.44 | -0.67 | -0.29 | 4.87 | 5.04 | 4.65 | 0.61 | 1.494 | 1.624 | 177.77 | 32.7 |
| 10.9 | -1.05 | 0.12 | -0.86 | -0.31 | 4.66 | 5.28 | 4.37 | 0.55 | 1.451 | 1.644 | 181.59 | 33.6 |
| 11.0 | -1.08 | -0.32 | -0.81 | -0.33 | 4.39 | 5.01 | 4.08 | 0.49 | 1.381 | 1.627 | 181.38 | 33.6 |
| 11.1 | -1.04 | -0.38 | -0.78 | -0.30 | 4.23 | 4.70 | 3.91 | 0.53 | 1.344 | 1.593 | 179.23 | 33.1 |
| 11.2 | -1.08 | -0.46 | -0.65 | -0.46 | 4.07 | 4.52 | 3.75 | 0.52 | 1.313 | 1.567 | 177.87 | 32.6 |
| 11.3 | -1.06 | -0.41 | -0.63 | -0.50 | 3.88 | 4.32 | 3.81 | 0.38 | 1.297 | 1.544 | 176.79 | 32.2 |
| 11.4 | -0.97 | -0.35 | -0.71 | -0.49 | 3.78 | 4.32 | 3.67 | 0.32 | 1.286 | 1.526 | 176.36 | 32.0 |
| 11.5 | -1.03 | -0.41 | -0.68 | -0.53 | 3.81 | 4.43 | 3.57 | 0.24 | 1.283 | 1.534 | 178.83 | 32.3 |
| 11.6 | -1.19 | -0.73 | -0.64 | -0.47 | 3.60 | 4.52 | 3.49 | 0.10 | 1.247 | 1.553 | 182.55 | 33.3 |
| 11.7 | -1.10 | -1.08 | -0.64 | -0.32 | 3.43 | 4.28 | 3.54 | 0.10 | 1.210 | 1.550 | 183.79 | 33.6 |
| 11.8 | -1.16 | -1.29 | -0.78 | -0.30 | 3.36 | 4.02 | 3.49 | 0.18 | 1.163 | 1.559 | 186.40 | 34.4 |
| 11.9 | -1.13 | -1.42 | -0.82 | -0.34 | 3.19 | 3.58 | 3.38 | 0.23 | 1.105 | 1.532 | 184.75 | 34.7 |
| 12.0 | -1.13 | -1.25 | -0.91 | -0.41 | 3.13 | 3.29 | 3.33 | 0.23 | 1.080 | 1.504 | 182.94 | 34.3 |
| 12.1 | -1.14 | -1.20 | -1.01 | -0.48 | 3.01 | 3.17 | 3.14 | 0.19 | 1.046 | 1.487 | 182.34 | 34.5 |
| 12.2 | -1.15 | -1.17 | -0.96 | -0.54 | 2.94 | 3.00 | 3.01 | 0.08 | 1.020 | 1.461 | 180.67 | 34.4 |
| 12.3 | -1.19 | -1.08 | -0.99 | -0.51 | 2.79 | 2.85 | 2.94 | -0.04 | 0.993 | 1.440 | 179.52 | 34.5 |
| 12.4 | -1.09 | -1.01 | -1.04 | -0.43 | 2.69 | 2.83 | 2.84 | -0.13 | 0.983 | 1.418 | 178.18 | 34.1 |
| 12.5 | -1.14 | -1.06 | -1.12 | -0.30 | 2.71 | 2.77 | 2.71 | -0.13 | 0.960 | 1.423 | 180.33 | 34.7 |
| 12.6 | -1.23 | -1.08 | -1.12 | -0.30 | 2.60 | 2.65 | 2.47 | -0.06 | 0.914 | 1.407 | 179.67 | 35.3 |
| 12.7 | -1.36 | -1.10 | -1.00 | -0.30 | 2.48 | 2.54 | 2.34 | -0.13 | 0.882 | 1.390 | 178.88 | 35.7 |
| 12.8 | -1.43 | -1.12 | -0.96 | -0.20 | 2.12 | 2.38 | 2.26 | -0.13 | 0.828 | 1.361 | 176.62 | 36.5 |
| 12.9 | -1.18 | -1.05 | -0.89 | -0.18 | 1.85 | 2.22 | 2.18 | -0.06 | 0.802 | 1.298 | 169.75 | 35.2 |
| 13.0 | -0.96 | -0.98 | -0.87 | -0.19 | 1.84 | 2.13 | 2.14 | -0.04 | 0.808 | 1.260 | 166.03 | 33.6 |
| 13.5 | -0.71 | -0.64 | -0.74 | -0.19 | 1.51 | 1.67 | 1.71 | -0.07 | 0.733 | 1.111 | 151.99 | 30.9 |
| 14.0 | -0.57 | -0.58 | -0.49 | -0.15 | 1.30 | 1.39 | 1.41 | 0.01 | 0.679 | 1.005 | 142.60 | 29.1 |
| 14.5 | -0.12 | -0.12 | -0.03 | -0.17 | 1.23 | 1.17 | 1.31 | -0.12 | 0.759 | 0.817 | 120.04 | 19.8 |
| 15.0 | -0.12 | 0.02 | -0.07 | -0.07 | 1.21 | 1.16 | 1.07 | -0.15 | 0.739 | 0.777 | 118.05 | 18.8 |
| 15.5 | 0.01 | 0.22 | 0.12 | -0.03 | 0.94 | 0.94 | 1.08 | -0.07 | 0.745 | 0.662 | 104.04 | 14.6 |
| 16.0 | 0.32 | 0.34 | 0.42 | -0.03 | 0.99 | 1.20 | 1.03 | -0.03 | 0.864 | 0.622 | 100.87 | 10.5 |
| 16.5 | 0.25 | 0.47 | 0.38 | 0.06 | 0.96 | 1.11 | 1.15 | -0.03 | 0.867 | 0.620 | 103.76 | 10.5 |
| 17.0 | 0.50 | 0.39 | 0.49 | 0.01 | 0.93 | 1.03 | 1.11 | 0.04 | 0.889 | 0.575 | 99.07 | 8.8 |
| 17.5 | 0.62 | 0.58 | 0.48 | -0.06 | 0.98 | 0.96 | 1.09 | 0.07 | 0.924 | 0.546 | 96.89 | 7.6 |
| 18.0 | 0.65 | 0.72 | 0.54 | -0.08 | 0.96 | 1.07 | 1.04 | 0.04 | 0.960 | 0.533 | 97.32 | 7.0 |
| 18.5 | 0.58 | 0.77 | 0.61 | -0.13 | 1.12 | 1.14 | 1.09 | 0.06 | 0.987 | 0.566 | 106.09 | 7.7 |
| 19.0 | 0.63 | 0.60 | 0.58 | -0.21 | 1.18 | 1.29 | 1.26 | -0.06 | 0.997 | 0.624 | 120.09 | 9.1 |
| 19.5 | 0.67 | 0.67 | 0.64 | -0.13 | 1.18 | 1.28 | 1.19 | -0.11 | 1.011 | 0.602 | 119.00 | 8.3 |
| 20.0 | 0.67 | 0.61 | 0.70 | -0.10 | 1.18 | 1.26 | 1.28 | -0.09 | 1.017 | 0.610 | 123.71 | 8.5 |
| 20.5 | 0.60 | 0.67 | 0.41 | -0.04 | 1.24 | 1.41 | 1.42 | -0.13 | 1.008 | 0.673 | 139.78 | 10.1 |
| 21.0 | 0.56 | 0.39 | 0.40 | 0.02 | 1.17 | 1.45 | 1.19 | -0.16 | 0.949 | 0.669 | 142.40 | 10.6 |

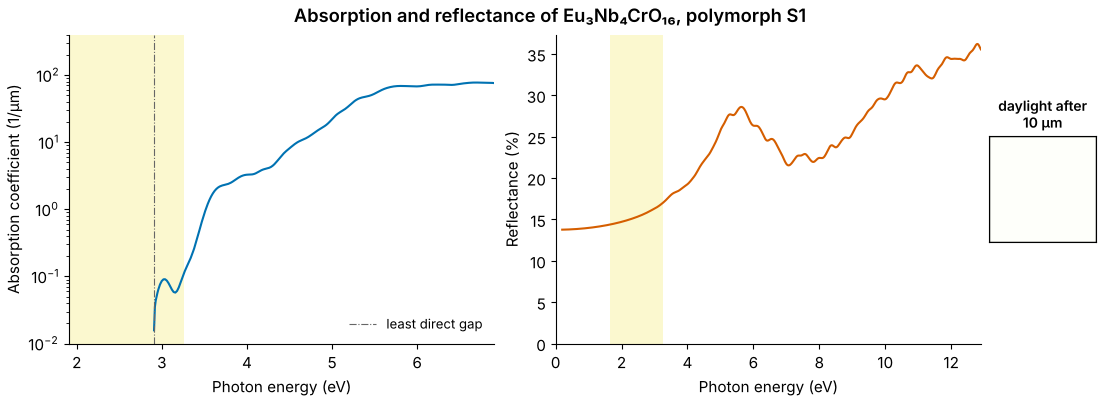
The absorption coefficient of the mean permittivity (left), and the reflectance face on as a mean over polarisations, smoothed by 0.05 eV (middle), moved up by 0.39 eV to HSE06's gap. Yellow marks the visible range. The square is the colour of daylight after 10 µm of the crystal, with no loss to reflection.

Daylight that has passed 10 µm of the crystal has the CIELAB coordinates L* 100, a* -2, b* 3, which is colourless. With no shift it has L* 99, a* -13, b* 37, which is yellow. Daylight and the eye are the CIE's standards, D65 and the observer of 1931. Excitons, which are left out, absorb below the gap, and so could colour it.

These are the most prominent peaks of the mean ε₂ between bands below 13 eV, after smoothing by 0.1 eV. The shares are those of the transitions within 0.25 eV of each, by the shells on which they start and end.

| Energy (eV) | ε₂ | Largest shares |
| --- | --- | --- |
| 5.70 | 6.16 | O p → Nb d 59% and O p → O p 15% |
| 9.58 | 5.85 | O p → Nb d 23%, O p → Eu f 20% and O p → Eu d 15% |

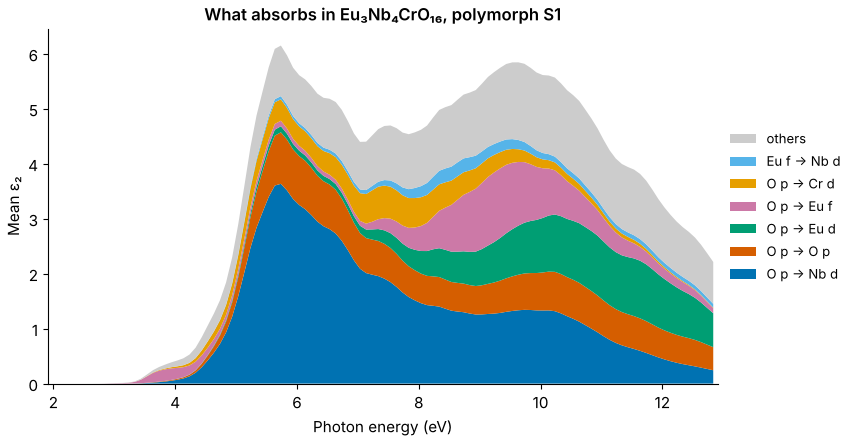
The mean ε₂, moved up by 0.39 eV to HSE06's gap, smoothed by 0.1 eV and split by the shells on which its transitions start and end. The shares are those at the coarser mesh's points, by the states' weights in the atoms' spheres.

### Energy loss and films

A fast electron loses energy in proportion to −Im(1/ε), which peaks at a plasmon, where ε₁ passes through zero. A peak at which ε₁ stays far from zero comes from transitions between bands, and the main plasmon can lie above the range shown. Local fields, which are left out, move such peaks, and transitions above 30 eV count here only by their static part.

A free-standing film of thickness d passes the share |(1 − r²) e^(iδ) / (1 − r² e^(2iδ))|² of the light, with r = (√ε − 1)/(√ε + 1) and δ = 2π √ε d/λ. The table gives it in %, for the mean permittivity.

| Wavelength (nm) | 50 nm | 200 nm | 1000 nm |
| --- | --- | --- | --- |
| 193 | 1.9 | 0.0 | 0.0 |
| 248 | 18.5 | 0.7 | 0.0 |
| 355 | 56.8 | 60.1 | 34.6 |
| 405 | 53.1 | 57.5 | 55.7 |
| 486 | 53.8 | 90.8 | 54.4 |
| 589 | 58.4 | 55.2 | 60.7 |
| 656 | 61.8 | 60.1 | 81.6 |
| 1064 | 78.2 | 83.1 | 88.4 |
| 1550 | 87.8 | 58.1 | 83.0 |
| 2500 | 94.8 | 62.9 | 72.5 |

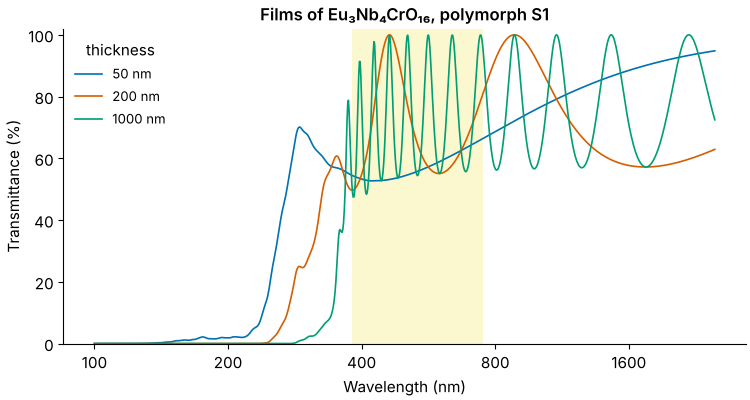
The transmittance of free-standing films of fine grains, with their interference fringes, moved up by 0.39 eV to HSE06's gap. Yellow marks the visible range.

### Refractive index

Under the gap the principal indices are the roots of the tensor's eigenvalues, and the birefringence is the greatest less the least. The lattice's part, which lowers the index in the infrared, is left out.

| Wavelength (nm) | Least | Middle | Greatest | Mean | Birefringence |
| --- | --- | --- | --- | --- | --- |
| 486 | 2.251 | 2.257 | 2.376 | 2.295 | 0.124 |
| 589 | 2.213 | 2.217 | 2.329 | 2.253 | 0.116 |
| 656 | 2.198 | 2.202 | 2.311 | 2.237 | 0.113 |
| 1064 | 2.164 | 2.166 | 2.270 | 2.200 | 0.106 |
| 1550 | 2.153 | 2.156 | 2.258 | 2.189 | 0.104 |
| 2500 | 2.148 | 2.150 | 2.251 | 2.183 | 0.103 |
| 5000 | 2.145 | 2.147 | 2.248 | 2.180 | 0.103 |

The Abbe number is (n₅₈₉ − 1)/(n₄₈₆ − n₆₅₆) = 1.2527/0.05750 = 22. Infrared phonons and excitons, which are missing, would both lower it.

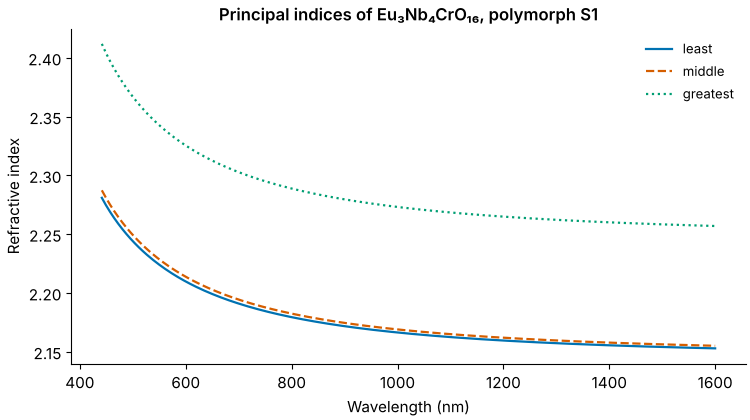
The three principal refractive indices where the crystal doesn't absorb by direct transitions, moved up by 0.39 eV to HSE06's gap. The lattice's part is left out.

Up to 2.18 eV the mean permittivity fits Sellmeier's form n² = 2.5187 + 2.2331 λ²/(λ² − 0.04414), with λ in µm, and misses by 6.0e-05 as a root mean square. From it come the group index, n − λ dn/dλ, and the dispersion of the group velocity, λ³/(2πc²) d²n/dλ². The lattice's part, which turns the dispersion negative in the infrared, is left out.

| Wavelength (nm) | Index | Group index | Dispersion (fs²/mm) |
| --- | --- | --- | --- |
| 589 | 2.253 | 2.419 | 606 |
| 656 | 2.238 | 2.365 | 502 |
| 1064 | 2.201 | 2.243 | 254 |
| 1550 | 2.189 | 2.209 | 164 |
| 2500 | 2.184 | 2.191 | 98 |

### As a solar absorber

A film of thickness d with a mirror behind it absorbs the share 1 − exp(−2αd) of each energy in the standard spectrum AM1.5G (ASTM G173, 1000 W/m²), which gives its short-circuit current J. Its dark current is taken as the emission of a perfect absorber with its gap of 2.8636 eV, without spin–orbit coupling, at 300 K: J₀ = 2πq (kT)³ (x² + 2x + 2) exp(−x)/(h³c²) = 2.68e-42 mA/cm², with q the electron's charge and x the gap over kT. So a weak edge lowers the current, and isn't allowed to raise the open-circuit voltage, V = kT ln(J/J₀ + 1)/q. The efficiency is the greatest power on the diode's curve, J × V × the fill factor, over the sunlight's. All the sunlight above the gap would give 2.6 mA/cm² and 6.2%, which is Shockley and Queisser's limit. Defects, reflection and transport are left out.

| Thickness (nm) | J (mA/cm²) | Share of the light above the gap (%) | V (V) | Fill factor | Efficiency (%) |
| --- | --- | --- | --- | --- | --- |
| 50 | 0.10 | 4 | 2.416 | 0.941 | 0.2 |
| 100 | 0.19 | 7 | 2.432 | 0.942 | 0.4 |
| 200 | 0.33 | 13 | 2.446 | 0.942 | 0.8 |
| 500 | 0.59 | 22 | 2.461 | 0.942 | 1.4 |
| 1000 | 0.82 | 31 | 2.470 | 0.942 | 1.9 |
| 2000 | 1.11 | 42 | 2.477 | 0.942 | 2.6 |
| 5000 | 1.60 | 61 | 2.487 | 0.943 | 3.8 |

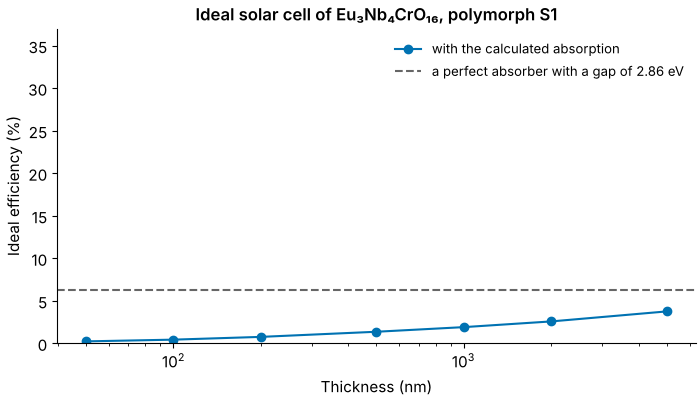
An ideal solar cell's efficiency against the film's thickness, with two passes of the light and a perfect absorber's dark current.

### Error bars

Each value was found again from the coarser mesh's spectrum, and with the gap raised by its own error bar. Its error bar is the root of the sum of the two changes' squares. That covers the sampling of the Brillouin zone alone, and not along a₃, where both meshes have the same count. The last column has each value with r²SCAN+rVV10+U's own gap. Neither covers excitons, local fields or the lattice's motion.

|  | Finer mesh | Coarser mesh | Gap raised by its error bar | ± | Shifted by 0.62 eV | With no shift |
| --- | --- | --- | --- | --- | --- | --- |
| Mean electronic permittivity after the shift | 4.752 | 4.753 | 4.734 | 0.017 | 4.647 | 4.937 |
| Least principal permittivity | 4.599 | 4.601 | 4.583 | 0.016 | 4.501 | 4.774 |
| Greatest principal permittivity | 5.049 | 5.049 | 5.030 | 0.019 | 4.932 | 5.252 |
| Mean index at 589 nm | 2.2527 | 2.2531 | 2.2474 | 0.0053 | 2.2207 | 2.3109 |
| Birefringence at 589 nm without local fields | 0.1163 | 0.1157 | 0.1154 | 0.0010 | 0.1114 | 0.1254 |
| Abbe number | 21.8 | 21.8 | 22.2 | 0.4 | 24.3 | – |
| Energy at which absorption first reaches 1 per µm (eV) | 3.516 | 3.503 | 3.553 | 0.039 | 3.747 | 3.146 |
| Absorption 0.5 eV above the least direct gap (1/µm) | 0.35 | 0.34 | 0.35 | 0.01 | 0.37 | 0.30 |
| Absorption 1 eV above the least direct gap (1/µm) | 3.00 | 2.75 | 3.03 | 0.25 | 3.20 | 2.69 |
| Ideal solar efficiency of a 500 nm film (%) | 1.37 | 1.39 | 1.23 | 0.14 | 0.63 | 3.17 |
| Ideal solar efficiency of a 2 µm film (%) | 2.58 | 2.57 | 2.36 | 0.22 | 1.37 | 5.55 |
| Solar limit of a perfect absorber with the same gap (%) | 6.24 | 6.24 | 5.82 | 0.42 | 3.44 | 12.99 |
| Reflectance at 589 nm (%) | 14.83 | 14.83 | 14.75 | 0.08 | 14.36 | 15.67 |

The error bar of HSE06's gaps is the 0.0384 eV between its two meshes, and covers the mesh alone.

### Limits

The run with spin–orbit coupling gave no result, because the electrons didn't settle.

The filling of the f shell comes from one start, and other fillings weren't searched here.

The shift rests on HSE06. Another hybrid can give another gap, which the error bars don't cover.

Local fields differ between the axes, so they can change the birefringence by far more than its error bar here. A self-consistent response to a field includes them, and this spectrum doesn't.

Gaussians at a few k-points give the absorption just above the edge as separate bumps, and what they spill under the least direct gap is cut from ε₂ but kept in ε₁. So the onset and any thin film's efficiency are rough.

Transitions within an open shell (d–d or f–f), which are weak but can set a crystal's colour, aren't described by independent electrons. Nor are the multiplets and the pull of a hole left in such a shell, so an edge that starts on one is rough.

Further known sources of error: the limited number of empty bands.
